# Local structure and the atoms' vibrations: Na2Li3In2Cu3Ag2Sn4S2O12, polymorph F1

The nominal charges in Na2Li3In2Cu3Ag2Sn4S2O12 are Na +1, Li +1, In +1, Cu +1, Ag +1, Sn +4, S -2 and O -2.

The phonons here are calculated in the learned interatomic potential that was used for the structure search.

Total scattering and X-ray absorption fine structure see distances between atoms, blurred by vibration. Neighbours tend to move together, so the blur is less than their separate motions would give. For two atoms joined by the unit vector d, the mean square relative displacement is σ² = d·U₁·d + d·U₂·d − 2⟨(d·u₁)(d·u₂)⟩, where U is an atom's own mean square displacement and the last term is summed over all the phonons with their phases.

Polymorph F1's values are those of ordering F1-1 (P1, 30 atoms) alone. It stands for 100% of the weight at 300 K, which is its own and that of any other orderings that weren't calculated and are assigned to it. It is periodic, so disorder among the sites isn't included.

## Polymorph F1

The phonons are the learned potential's, from a supercell of 2940 atoms and a mesh of 12×8×6 wave vectors. Distances are those of its static structure, with no thermal expansion.

### Near contacts

Each row is a set of contacts that symmetry makes equal, in the first shell of its two elements. Two elements are listed if their shortest distance is within 1.25 times the larger of their nearest-neighbour distances. A shell ends at the widest gap in their distances that begins within 1.35 times the shortest. σ² is in Å². The last column is the share of the two atoms' separate motion at 300 K that their moving together removes.

| Pair | Length (Å) | In the primitive cell | σ² at 20 K | σ² at 100 K | σ² at 200 K | σ² at 300 K | σ² at 450 K | σ² at 600 K | Correlation |
| --- | --- | --- | --- | --- | --- | --- | --- | --- | --- |
| Li–O | 1.885 | 1 | 0.0065 | 0.0066 | 0.0070 | 0.0080 | 0.0100 | 0.0123 | 52% |
| Li–O | 1.893 | 1 | 0.0066 | 0.0067 | 0.0071 | 0.0081 | 0.0102 | 0.0125 | 50% |
| Li–O | 1.899 | 1 | 0.0068 | 0.0069 | 0.0074 | 0.0085 | 0.0108 | 0.0133 | 49% |
| Li–O | 1.905 | 1 | 0.0069 | 0.0070 | 0.0075 | 0.0086 | 0.0109 | 0.0135 | 49% |
| Li–O | 1.930 | 1 | 0.0071 | 0.0071 | 0.0077 | 0.0089 | 0.0113 | 0.0140 | 48% |
| Li–O | 1.949 | 1 | 0.0075 | 0.0076 | 0.0084 | 0.0099 | 0.0127 | 0.0159 | 44% |
| Li–O | 1.982 | 1 | 0.0079 | 0.0080 | 0.0089 | 0.0106 | 0.0139 | 0.0174 | 41% |
| Li–O | 2.003 | 1 | 0.0084 | 0.0086 | 0.0099 | 0.0120 | 0.0159 | 0.0202 | 35% |
| Li–O | 2.062 | 1 | 0.0101 | 0.0106 | 0.0128 | 0.0163 | 0.0223 | 0.0287 | 28% |
| Li–S | 2.554 | 1 | 0.0097 | 0.0106 | 0.0139 | 0.0183 | 0.0256 | 0.0332 | 29% |
| Li–Ag | 2.963 | 1 | 0.0073 | 0.0091 | 0.0128 | 0.0171 | 0.0241 | 0.0313 | 22% |
| Li–Ag | 3.045 | 1 | 0.0129 | 0.0176 | 0.0278 | 0.0393 | 0.0572 | 0.0755 | 18% |
| Na–O | 2.397 | 1 | 0.0071 | 0.0084 | 0.0122 | 0.0167 | 0.0239 | 0.0314 | 36% |
| Na–O | 2.446 | 1 | 0.0070 | 0.0083 | 0.0119 | 0.0164 | 0.0234 | 0.0307 | 30% |
| Na–O | 2.468 | 1 | 0.0079 | 0.0100 | 0.0153 | 0.0214 | 0.0309 | 0.0407 | 24% |
| Na–O | 2.500 | 1 | 0.0092 | 0.0134 | 0.0220 | 0.0314 | 0.0459 | 0.0607 | 17% |
| Na–O | 2.510 | 1 | 0.0075 | 0.0090 | 0.0133 | 0.0183 | 0.0263 | 0.0346 | 18% |
| Na–O | 2.545 | 1 | 0.0081 | 0.0105 | 0.0162 | 0.0227 | 0.0330 | 0.0434 | 13% |
| Cu–O | 1.967 | 1 | 0.0029 | 0.0031 | 0.0036 | 0.0044 | 0.0058 | 0.0073 | 70% |
| Cu–O | 1.988 | 1 | 0.0032 | 0.0034 | 0.0042 | 0.0052 | 0.0070 | 0.0090 | 67% |
| Cu–O | 2.028 | 1 | 0.0034 | 0.0037 | 0.0047 | 0.0060 | 0.0082 | 0.0106 | 60% |
| Ag–O | 2.397 | 1 | 0.0044 | 0.0059 | 0.0089 | 0.0123 | 0.0178 | 0.0233 | 46% |
| Ag–O | 2.529 | 1 | 0.0047 | 0.0073 | 0.0118 | 0.0168 | 0.0244 | 0.0322 | 16% |
| In–O | 2.058 | 1 | 0.0022 | 0.0023 | 0.0025 | 0.0030 | 0.0038 | 0.0047 | 77% |
| In–O | 2.075 | 1 | 0.0023 | 0.0024 | 0.0026 | 0.0031 | 0.0040 | 0.0050 | 74% |
| In–O | 2.083 | 1 | 0.0024 | 0.0024 | 0.0027 | 0.0032 | 0.0041 | 0.0052 | 73% |
| In–O | 2.162 | 1 | 0.0027 | 0.0029 | 0.0034 | 0.0042 | 0.0056 | 0.0072 | 67% |
| Sn–O | 2.007 | 1 | 0.0021 | 0.0021 | 0.0023 | 0.0025 | 0.0031 | 0.0038 | 74% |
| Sn–O | 2.012 | 1 | 0.0021 | 0.0022 | 0.0023 | 0.0026 | 0.0032 | 0.0039 | 73% |
| Sn–O | 2.016 | 1 | 0.0021 | 0.0022 | 0.0023 | 0.0026 | 0.0032 | 0.0040 | 74% |
| Sn–O | 2.018 | 1 | 0.0022 | 0.0022 | 0.0024 | 0.0027 | 0.0033 | 0.0041 | 74% |
| Sn–O | 2.019 | 1 | 0.0022 | 0.0022 | 0.0024 | 0.0027 | 0.0033 | 0.0041 | 74% |
| Sn–O | 2.032 | 1 | 0.0022 | 0.0022 | 0.0024 | 0.0027 | 0.0034 | 0.0042 | 72% |
| Sn–O | 2.041 | 1 | 0.0023 | 0.0023 | 0.0025 | 0.0029 | 0.0036 | 0.0044 | 73% |
| Sn–O | 2.041 | 1 | 0.0023 | 0.0023 | 0.0025 | 0.0029 | 0.0037 | 0.0046 | 74% |
| Sn–O | 2.047 | 1 | 0.0023 | 0.0023 | 0.0025 | 0.0029 | 0.0037 | 0.0046 | 71% |
| Sn–O | 2.054 | 1 | 0.0023 | 0.0024 | 0.0026 | 0.0030 | 0.0038 | 0.0047 | 69% |
| Sn–O | 2.057 | 1 | 0.0024 | 0.0024 | 0.0027 | 0.0031 | 0.0039 | 0.0049 | 69% |
| Sn–O | 2.067 | 1 | 0.0024 | 0.0024 | 0.0027 | 0.0031 | 0.0040 | 0.0050 | 69% |
| Sn–O | 2.077 | 1 | 0.0024 | 0.0025 | 0.0027 | 0.0032 | 0.0042 | 0.0052 | 70% |
| Sn–O | 2.078 | 1 | 0.0025 | 0.0025 | 0.0028 | 0.0032 | 0.0041 | 0.0052 | 67% |
| Sn–O | 2.078 | 1 | 0.0026 | 0.0026 | 0.0029 | 0.0034 | 0.0044 | 0.0056 | 66% |
| Sn–O | 2.085 | 1 | 0.0025 | 0.0026 | 0.0028 | 0.0033 | 0.0043 | 0.0054 | 66% |
| Sn–O | 2.091 | 1 | 0.0025 | 0.0026 | 0.0029 | 0.0034 | 0.0044 | 0.0056 | 65% |
| Sn–O | 2.091 | 1 | 0.0025 | 0.0026 | 0.0029 | 0.0034 | 0.0045 | 0.0056 | 68% |
| Sn–O | 2.092 | 1 | 0.0025 | 0.0026 | 0.0029 | 0.0034 | 0.0044 | 0.0056 | 68% |
| Sn–O | 2.098 | 1 | 0.0026 | 0.0026 | 0.0030 | 0.0035 | 0.0046 | 0.0058 | 65% |
| Sn–O | 2.099 | 1 | 0.0026 | 0.0027 | 0.0030 | 0.0036 | 0.0047 | 0.0059 | 67% |
| Sn–O | 2.113 | 1 | 0.0027 | 0.0028 | 0.0032 | 0.0038 | 0.0051 | 0.0064 | 64% |
| Sn–O | 2.115 | 1 | 0.0027 | 0.0028 | 0.0032 | 0.0039 | 0.0051 | 0.0065 | 64% |
| Sn–O | 2.154 | 1 | 0.0029 | 0.0031 | 0.0036 | 0.0045 | 0.0060 | 0.0076 | 59% |
| Na–S | 2.828 | 1 | 0.0065 | 0.0079 | 0.0119 | 0.0167 | 0.0242 | 0.0319 | 37% |
| Na–S | 2.921 | 1 | 0.0066 | 0.0082 | 0.0127 | 0.0178 | 0.0259 | 0.0342 | 25% |
| Na–S | 2.924 | 1 | 0.0083 | 0.0117 | 0.0194 | 0.0279 | 0.0411 | 0.0544 | 33% |
| Na–S | 3.100 | 1 | 0.0087 | 0.0125 | 0.0210 | 0.0303 | 0.0446 | 0.0591 | 17% |
| Na–S | 3.194 | 1 | 0.0107 | 0.0182 | 0.0322 | 0.0471 | 0.0699 | 0.0928 | 4% |
| Na–S | 3.293 | 1 | 0.0100 | 0.0157 | 0.0272 | 0.0396 | 0.0585 | 0.0777 | 2% |
| Na–Sn | 2.982 | 1 | 0.0041 | 0.0046 | 0.0065 | 0.0090 | 0.0129 | 0.0169 | 54% |
| Na–Sn | 3.025 | 1 | 0.0043 | 0.0050 | 0.0074 | 0.0102 | 0.0148 | 0.0194 | 48% |
| Cu–S | 2.288 | 1 | 0.0032 | 0.0036 | 0.0050 | 0.0068 | 0.0097 | 0.0127 | 72% |
| Cu–S | 2.322 | 1 | 0.0035 | 0.0044 | 0.0065 | 0.0090 | 0.0130 | 0.0171 | 68% |
| Cu–S | 2.367 | 1 | 0.0036 | 0.0041 | 0.0060 | 0.0083 | 0.0119 | 0.0156 | 60% |
| Ag–S | 2.549 | 1 | 0.0033 | 0.0039 | 0.0057 | 0.0079 | 0.0114 | 0.0149 | 65% |
| Ag–S | 2.979 | 1 | 0.0049 | 0.0079 | 0.0136 | 0.0197 | 0.0291 | 0.0386 | 22% |
| In–S | 2.439 | 1 | 0.0021 | 0.0022 | 0.0027 | 0.0035 | 0.0048 | 0.0061 | 76% |
| In–S | 2.604 | 1 | 0.0029 | 0.0033 | 0.0046 | 0.0063 | 0.0090 | 0.0119 | 66% |
| Cu–Ag | 2.477 | 1 | 0.0021 | 0.0025 | 0.0037 | 0.0052 | 0.0075 | 0.0099 | 76% |
| Cu–Ag | 2.617 | 1 | 0.0026 | 0.0033 | 0.0053 | 0.0075 | 0.0110 | 0.0145 | 61% |
| Cu–Ag | 2.641 | 1 | 0.0030 | 0.0043 | 0.0072 | 0.0104 | 0.0153 | 0.0203 | 57% |
| Cu–Ag | 2.750 | 1 | 0.0031 | 0.0046 | 0.0078 | 0.0113 | 0.0166 | 0.0220 | 41% |
| Cu–Ag | 2.787 | 1 | 0.0046 | 0.0085 | 0.0155 | 0.0228 | 0.0340 | 0.0452 | 45% |
| Cu–Ag | 2.858 | 1 | 0.0045 | 0.0091 | 0.0167 | 0.0246 | 0.0367 | 0.0488 | 17% |
| Ag–Ag | 2.920 | 1 | 0.0034 | 0.0064 | 0.0116 | 0.0172 | 0.0255 | 0.0340 | 43% |
| In–Ag | 2.728 | 1 | 0.0021 | 0.0029 | 0.0048 | 0.0069 | 0.0101 | 0.0134 | 70% |
| In–Ag | 2.808 | 1 | 0.0023 | 0.0035 | 0.0060 | 0.0087 | 0.0129 | 0.0171 | 60% |
| In–Ag | 2.979 | 1 | 0.0031 | 0.0059 | 0.0107 | 0.0158 | 0.0235 | 0.0313 | 45% |

Where a shell is narrow, a measurement sees its thermal σ² and the static variance of its lengths added together. By kind, and split at any gap of over 0.2 Å, these are:

| Pair | Contacts in the primitive cell | Mean length (Å) | Static variance (Å²) | Thermal σ² at 20 K (Å²) | At 300 K | Range of lengths (Å) | Range of σ² at 300 K |
| --- | --- | --- | --- | --- | --- | --- | --- |
| Li–O | 9 | 1.945 | 0.0032 | 0.0075 | 0.0101 | 1.885 to 2.062 | 0.0080 to 0.0163 |
| Li–S | 1 | 2.554 | 0.0000 | 0.0097 | 0.0183 | 2.554 to 2.554 | 0.0183 to 0.0183 |
| Li–Ag | 2 | 3.004 | 0.0017 | 0.0101 | 0.0282 | 2.963 to 3.045 | 0.0171 to 0.0393 |
| Na–O | 6 | 2.478 | 0.0023 | 0.0078 | 0.0211 | 2.397 to 2.545 | 0.0164 to 0.0314 |
| Cu–O | 3 | 1.994 | 0.0006 | 0.0032 | 0.0052 | 1.967 to 2.028 | 0.0044 to 0.0060 |
| Ag–O | 2 | 2.463 | 0.0044 | 0.0046 | 0.0145 | 2.397 to 2.529 | 0.0123 to 0.0168 |
| In–O | 4 | 2.095 | 0.0016 | 0.0024 | 0.0034 | 2.058 to 2.162 | 0.0030 to 0.0042 |
| Sn–O | 24 | 2.066 | 0.0014 | 0.0024 | 0.0032 | 2.007 to 2.154 | 0.0025 to 0.0045 |
| Na–S | 6 | 3.043 | 0.0273 | 0.0085 | 0.0299 | 2.828 to 3.293 | 0.0167 to 0.0471 |
| Na–Sn | 2 | 3.003 | 0.0005 | 0.0042 | 0.0096 | 2.982 to 3.025 | 0.0090 to 0.0102 |
| Cu–S | 3 | 2.326 | 0.0010 | 0.0034 | 0.0080 | 2.288 to 2.367 | 0.0068 to 0.0090 |
| Ag–S from 2.55 Å | 1 | 2.549 | 0.0000 | 0.0033 | 0.0079 | 2.549 to 2.549 | 0.0079 to 0.0079 |
| Ag–S from 2.98 Å | 1 | 2.979 | 0.0000 | 0.0049 | 0.0197 | 2.979 to 2.979 | 0.0197 to 0.0197 |
| In–S | 2 | 2.522 | 0.0068 | 0.0025 | 0.0049 | 2.439 to 2.604 | 0.0035 to 0.0063 |
| Cu–Ag | 6 | 2.688 | 0.0157 | 0.0033 | 0.0136 | 2.477 to 2.858 | 0.0052 to 0.0246 |
| Ag–Ag | 1 | 2.920 | 0.0000 | 0.0034 | 0.0172 | 2.920 to 2.920 | 0.0172 to 0.0172 |
| In–Ag | 3 | 2.838 | 0.0110 | 0.0025 | 0.0105 | 2.728 to 2.979 | 0.0069 to 0.0158 |

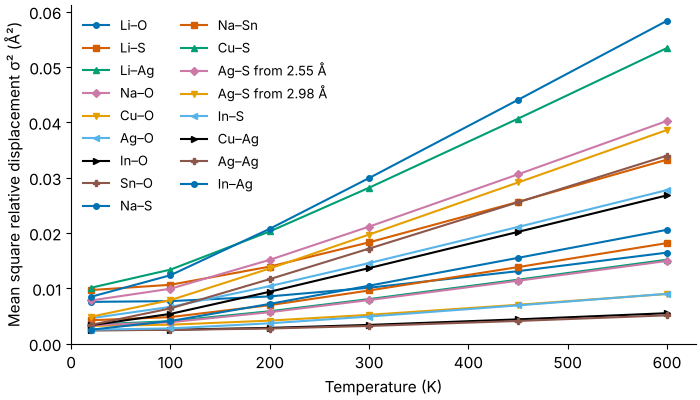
The mean σ² of each kind of near contact in F1. A stiff bond has a small value that rises slowly.

### Pair distribution

Every pair within 13.5 Å adds a Gaussian of variance σ² at its distance. With ρᵢⱼ(r) the pairs of two elements per Å and per atom, each counted from both of its atoms, ρ the atoms per Å³ and w an element's weight, G(r) = Σ wᵢ·wⱼ·ρᵢⱼ(r)/(⟨w⟩²·r) − 4πr·ρ. Here ρ = 1/14.027. For X-rays w is taken as the atomic number, and for neutrons it is the natural element's scattering length in pymatgen's table. That length is negative for Li, whose pairs with the other elements give negative peaks. At 300 K, in 1/Å²:

| r (Å) | X-rays | neutrons |
| --- | --- | --- |
| 1.20 | −1.08 | −1.08 |
| 1.30 | −1.16 | −1.16 |
| 1.40 | −1.25 | −1.25 |
| 1.50 | −1.34 | −1.34 |
| 1.60 | −1.43 | −1.44 |
| 1.70 | −1.52 | −1.57 |
| 1.80 | −1.57 | −1.84 |
| 1.90 | −1.35 | −1.44 |
| 2.00 | 1.61 | 4.04 |
| 2.10 | 2.21 | 4.90 |
| 2.20 | −1.01 | −0.52 |
| 2.30 | −1.45 | −1.27 |
| 2.40 | −0.86 | −0.83 |
| 2.50 | −0.14 | −0.42 |
| 2.60 | 0.54 | −0.07 |
| 2.70 | 0.86 | 0.55 |
| 2.80 | 0.43 | 0.59 |
| 2.90 | −0.03 | 1.66 |
| 3.00 | 0.50 | 2.34 |
| 3.10 | 3.70 | 1.76 |
| 3.20 | 0.15 | −0.69 |
| 3.30 | −0.63 | −0.92 |
| 3.40 | −0.08 | −0.67 |
| 3.50 | 0.79 | −0.67 |
| 3.60 | 2.33 | −0.27 |
| 3.70 | 1.84 | 0.41 |
| 3.80 | 0.88 | 1.02 |
| 3.90 | −0.07 | 0.40 |
| 4.00 | −1.30 | −0.82 |
| 4.10 | −1.69 | −0.98 |
| 4.20 | −1.79 | −1.13 |
| 4.30 | −2.02 | −1.35 |
| 4.40 | −2.16 | −1.39 |
| 4.50 | −1.99 | −1.39 |
| 4.60 | −1.47 | −1.12 |
| 4.70 | −0.45 | −0.11 |
| 4.80 | 0.38 | 0.55 |
| 4.90 | 0.52 | 0.49 |
| 5.00 | 0.09 | 0.15 |
| 5.10 | −0.25 | 0.00 |
| 5.20 | 0.40 | 0.90 |
| 5.30 | 3.47 | 2.89 |
| 5.40 | 4.58 | 3.15 |
| 5.50 | 1.06 | 0.91 |
| 5.60 | −0.54 | −0.59 |
| 5.70 | −0.69 | −1.07 |
| 5.80 | −0.62 | −1.02 |
| 5.90 | −0.84 | −0.87 |
| 6.00 | −1.31 | −1.02 |
| 6.10 | −1.11 | −1.16 |
| 6.20 | 0.13 | −0.49 |
| 6.30 | 0.05 | 0.41 |
| 6.40 | 0.49 | 1.26 |
| 6.50 | 1.05 | 1.80 |
| 6.60 | 0.29 | 1.34 |
| 6.70 | −0.98 | −0.18 |
| 6.80 | −1.28 | −1.03 |
| 6.90 | −0.68 | −1.09 |
| 7.00 | 0.10 | −0.84 |
| 7.10 | 0.64 | −0.25 |
| 7.20 | 0.42 | −0.14 |
| 7.30 | −0.46 | −0.97 |
| 7.40 | −1.44 | −1.86 |
| 7.50 | −2.07 | −2.17 |
| 7.60 | −2.21 | −2.00 |
| 7.70 | −1.94 | −1.51 |
| 7.80 | −1.19 | −0.31 |
| 7.90 | −0.39 | 1.30 |
| 8.00 | −0.24 | 2.03 |

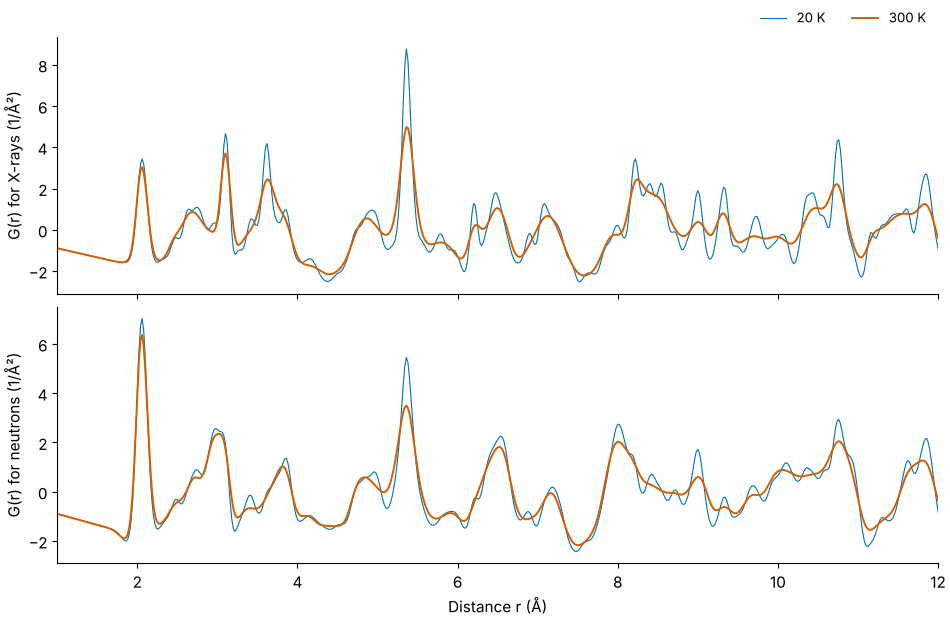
The reduced pair distribution function of F1 at 20 and 300 K, weighted for X-rays and for neutrons. The peaks' widths come from harmonic vibration alone, with no instrument's blur.

### Kinetic energies and isotopes

An atom's kinetic energy K is half of its share of every mode's energy, and its mean force constant is its mass times its mean square angular frequency. K exceeds the classical 3kT/2 by an amount that, when hot, goes as the force constant over the mass, so among one element's sites the stiffest draws the heavy isotopes most. Modes too soft to count elsewhere are given their classical energy here. For a nominal isotope one unit heavier than the element's mean mass m, whether or not it has one, ln β = (K/kT − 3/2)/(m + 1), to first order in the mass. For the first site below at 300 K that is (50.592/25.852 − 1.5)/(6.94 + 1) = 57.56×10⁻³. Between two phases at equilibrium the difference of their 1000 ln β is the vibrational part of the fractionation, per thousand. In the heaviest elements the nucleus's size matters more.

| Element | Atoms | Nearest neighbour (Å) | K at 20 K (meV) | K at 300 K | K at 600 K | Force constant (N/m) | 1000 ln β at 300 K | At 600 K |
| --- | --- | --- | --- | --- | --- | --- | --- | --- |
| Li | 1 | 1.885 | 36.327 | 50.592 | 83.836 | 71 | 57.56 | 15.30 |
| Li | 1 | 1.899 | 35.822 | 49.842 | 83.385 | 65 | 53.90 | 14.20 |
| Li | 1 | 1.893 | 37.626 | 51.040 | 84.065 | 73 | 59.74 | 15.85 |
| O | 1 | 1.930 | 44.317 | 55.279 | 86.448 | 232 | 37.55 | 10.12 |
| O | 1 | 1.982 | 41.360 | 53.312 | 85.328 | 202 | 33.07 | 8.84 |
| O | 1 | 1.949 | 42.069 | 53.737 | 85.562 | 208 | 34.04 | 9.11 |
| O | 1 | 2.075 | 42.736 | 54.549 | 86.077 | 223 | 35.89 | 9.69 |
| O | 1 | 2.003 | 39.614 | 52.421 | 84.846 | 189 | 31.05 | 8.29 |
| O | 1 | 1.899 | 42.879 | 54.977 | 86.347 | 230 | 36.86 | 10.00 |
| O | 1 | 1.905 | 42.524 | 54.595 | 86.111 | 223 | 35.99 | 9.73 |
| O | 1 | 1.893 | 43.034 | 54.905 | 86.292 | 228 | 36.70 | 9.94 |
| O | 1 | 1.885 | 42.408 | 54.400 | 85.988 | 220 | 35.55 | 9.59 |
| O | 1 | 2.083 | 41.506 | 53.460 | 85.424 | 205 | 33.41 | 8.95 |
| O | 1 | 2.058 | 41.835 | 54.120 | 85.850 | 217 | 34.91 | 9.44 |
| O | 1 | 2.028 | 40.042 | 52.680 | 84.994 | 193 | 31.64 | 8.46 |
| Na | 1 | 2.446 | 14.630 | 40.819 | 78.589 | 38 | 3.29 | 0.83 |
| Na | 1 | 2.397 | 14.164 | 40.693 | 78.526 | 36 | 3.09 | 0.78 |
| S | 1 | 2.439 | 21.193 | 43.010 | 79.721 | 111 | 4.95 | 1.27 |
| S | 1 | 2.288 | 20.216 | 42.598 | 79.505 | 100 | 4.47 | 1.14 |
| Cu | 1 | 2.028 | 13.859 | 40.669 | 78.515 | 97 | 1.13 | 0.29 |
| Cu | 1 | 1.988 | 12.528 | 40.495 | 78.431 | 89 | 1.03 | 0.26 |
| Cu | 1 | 1.967 | 11.946 | 40.537 | 78.456 | 91 | 1.05 | 0.27 |
| Ag | 1 | 2.397 | 10.051 | 39.859 | 78.102 | 94 | 0.38 | 0.10 |
| Ag | 1 | 2.549 | 8.755 | 39.616 | 77.979 | 72 | 0.30 | 0.08 |
| In | 1 | 2.162 | 12.088 | 40.338 | 78.348 | 145 | 0.52 | 0.13 |
| In | 1 | 2.058 | 14.736 | 41.404 | 78.920 | 252 | 0.88 | 0.23 |
| Sn | 1 | 2.016 | 20.135 | 43.340 | 79.944 | 457 | 1.47 | 0.39 |
| Sn | 1 | 2.007 | 19.735 | 43.200 | 79.870 | 443 | 1.43 | 0.37 |
| Sn | 1 | 2.041 | 20.142 | 43.401 | 79.976 | 463 | 1.49 | 0.39 |
| Sn | 1 | 2.012 | 19.548 | 43.111 | 79.822 | 434 | 1.40 | 0.37 |

## Limits

As a test, six supercells were drawn from the harmonic phonons' own distribution of displacements, with zero-point motion. This is the rms force that the harmonic constants miss in them, as a share of the whole, at the first of 100, 300 and 600 K where it passes 40%. The test's supercell is smaller than the phonons', and has harmonic constants of its own. A large share need not shift an element's mean frequency much.

| T (K) | All atoms of F1 | Li | O | Na | S | Cu | Ag | In | Sn |
| --- | --- | --- | --- | --- | --- | --- | --- | --- | --- |
| 600 | 35% | 43% | 30% | 56% | 38% | 59% | 50% | 38% | 26% |

The motion is harmonic, so the peaks are symmetric. These values have no error bar of their own. For Cu in F1 59% of the rms force isn't harmonic at 600 K, so that element's motion is rough from there. No separate long-range electric term is added to the phonons, so the splitting of longitudinal from transverse optical modes is missing at Γ and rough near it. Neutrons are strongly absorbed by natural In, and that absorption is left out.
